# Isotope shifts of the vibrations: GeRh8Au3, polymorph F2-3

GeRh8Au3 is treated as an alloy, with no charges.

The modes are from r²SCAN+rVV10, in our DFT code. The log of the vibrations tells of the occupations.

Changing an isotope changes the masses and leaves the force constants alone, so the shifts show which atoms each line belongs to. The dynamical matrix was built again from the force constants that were calculated for the vibrations at Γ, with each of the elements below in turn given another mass, and modes were paired by the overlap of their eigenvectors. A star marks a pair whose squared overlap is under 0.7, where the new mass mixes neighbouring modes and the shift means little. The masses are physical constants.

| Element | Usual mass (amu) | Substituted mass (amu) |
| --- | --- | --- |
| Ge | 72.630 | 75.921 |

| cm⁻¹ | Symmetry | Ge's share (%), and shift with ⁷⁶Ge (cm⁻¹) |
| --- | --- | --- |
| 12.6 | E | 2, 0.00 |
| 15.9 | E | 5, -0.02 |
| 26.5 | E | 7, -0.04 |
| 28.6 | E | 2, -0.01 |
| 31.3 | A1 | 1, -0.01 |
| 33.3 | A1 | 9, -0.07 |
| 39.6 | E | 9, -0.08 |
| 42.6 | E | 1, -0.01 |
| 50.6 | E | 8, -0.09 |
| 52.0 | E | 1, -0.01 |
| 54.7 | B1 | 0, 0.00 |
| 55.5 | A1 | 1, -0.01 |
| 58.7 | B1 | 0, 0.00 |
| 59.9 | A1 | 2, -0.03 |
| 63.5 | B1 | 0, 0.00 |
| 63.9 | A1 | 4, -0.06 |
| 64.5 | E | 12, -0.18 |
| 67.6 | A1 | 4, -0.06 |
| 74.0 | E | 24, -0.39 |
| 78.9 | E | 9, -0.16 |
| 84.7 | A1 | 0, 0.00 |
| 88.0 | A1 | 5, -0.10 |
| 88.4 | E | 10, -0.20 |
| 94.5 | A1 | 5, -0.11 |
| 99.0 | E | 7, -0.16 |
| 110.8 | A1 | 7, -0.18 |
| 111.4 | E | 8, -0.21 |
| 117.6 | A1 | 3, -0.09 |
| 124.1 | E | 16, -0.48 |
| 126.4 | E | 28, -0.82 |
| 126.9 | E | 46, -1.34 |
| 129.3 | A1 | 11, -0.33 |
| 131.9 | E | 70, -2.00 |
| 132.0 | A1 | 3, -0.08 |
| 135.6 | E | 48, -1.44 |
| 137.6 | B1 | 0, 0.00 |
| 141.1 | E | 16, -0.42 |
| 144.9 | A1 | 17, -0.61 |
| 147.3 | E | 19, -0.60 |
| 148.5 | E | 10, -0.29 |
| 150.7 | E | 0, -0.01 |
| 154.2 | A1 | 56, -1.94 |
| 155.0 | B1 | 0, 0.00 |
| 155.0 | E | 0, 0.00 |
| 156.1 | A1 | 58, -1.99 |
| 157.0 | E | 3, -0.09 |
| 158.4 | B1 | 0, 0.00 |
| 160.6 | A1 | 63, -2.24 |
| 162.1 | E | 0, 0.00 |
| 165.1 | B1 | 0, 0.00 |
| 165.3 | A1 | 12, -0.34 |
| 165.8 | E | 1, -0.03 |
| 166.8 | E | 7, -0.23 |
| 169.2 | E | 0, -0.01 |
| 171.1 | E | 2, -0.06 |
| 172.7 | E | 1, -0.02 |
| 174.3 | B1 | 0, 0.00 |
| 174.6 | E | 0, -0.01 |
| 177.3 | E | 0, -0.01 |
| 177.7 | A1 | 74, -2.90 |
| 179.2 | E | 1, -0.03 |
| 179.6 | A1 | 0, -0.01 |
| 181.0 | E | 0, -0.01 |
| 184.2 | E | 1, -0.03 |
| 186.5 | A1 | 0, -0.01 |
| 187.7 | A1 | 0, -0.01 |
| 187.7 | E | 0, 0.00 |
| 188.2 | B1 | 0, 0.00 |
| 188.9 | B1 | 0, 0.00 |
| 189.5 | E | 0, -0.01 |
| 191.5 | A1 | 1, -0.04 |
| 192.1 | B1 | 0, 0.00 |
| 192.2 | A1 | 4, -0.14 |
| 193.5 | B1 | 0, 0.00 |
| 194.4 | A1 | 4, -0.17 |
| 195.1 | E | 0, -0.01 |
| 198.7 | A1 | 3, -0.11 |
| 199.5 | E | 0, 0.00 |
| 201.7 | A1 | 28, -1.14 |
| 206.3 | E | 1, -0.05 |
| 211.9 | E | 2, -0.07 |
| 213.8 | A1 | 1, -0.05 |
| 217.1 | E | 1, -0.04 |
| 221.4 | E | 0, -0.02 |
| 225.5 | A1 | 0, -0.02 |
| 230.4 | E | 7, -0.34 |
| 231.9 | A1 | 0, 0.00 |
| 233.4 | E | 5, -0.25 |
| 234.4 | A1 | 0, -0.01 |
| 236.1 | A1 | 0, -0.02 |
| 244.5 | E | 4, -0.23 |
| 249.9 | A1 | 7, -0.39 |
| 254.8 | A1 | 4, -0.19 |
| 255.1 | A1 | 8, -0.41 |

For a small change of mass, or a mode that the element dominates, and unless the mode mixes with a near one of its own symmetry, a shift is close to ω[√(1 − s(1 − m/m′)) − 1], where m and m′ are the two masses and s is the element's share of the kinetic energy. That is exact for a diatomic molecule, and for any mode to first order in the change of mass. For the mode at 178 cm⁻¹ (A1) with ⁷⁶Ge that is 177.7 × [√(1 − 0.736 × 0.0434) − 1] = -2.86 cm⁻¹, against -2.90 from the whole matrix. The shifts are harmonic, and leave out the change of volume and the disorder of a mixture of isotopes.

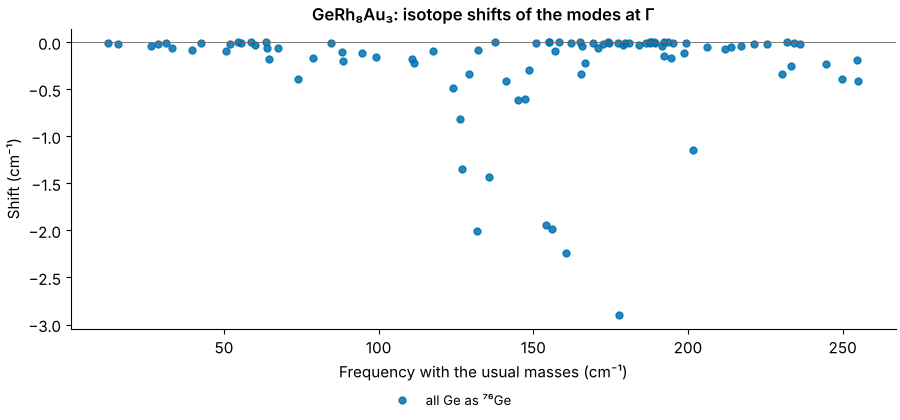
How far each real mode at Γ of polymorph F2-3 of GeRh8Au3 moves when all atoms of one element are given another isotope's mass.
